# The search for the structures of Tl2GaRhF6

The nominal charges in Tl2GaRhF6 are Tl +1, Ga +1, Rh +3 and F -1. A search relaxed 33897 starts, in cells of up to 60 atoms, and found 3010 distinct states, numbered from the lowest. These energies come from a learned interatomic potential, not from DFT, and are for static structures at zero pressure. They are in meV per atom above the lowest state. A structure is given by its space group, its conventional cell in Å and degrees, and one atom of each site, with its Wyckoff position and fractional coordinates. Wave vectors and meshes refer to the primitive cell that was calculated, which isn't always the one printed. An atom's neighbours are those within 1.2 times the distance of its nearest, with each distance scaled by the two atoms' covalent radii, and any within the sum of those radii.

## The course of the search

Of the states, 1 lies within 5 meV/atom of the lowest, 5 within 10, 112 within 25, 639 within 50 and 2019 within 100. After the first search, 3 more lineages each began from starts of their own, and then all were merged. Before the merger the first search ended at +16.0 meV/atom, and the others at +20.3, 0.0 and +15.1. No start reached the lowest state directly: it came from changing or reordering another, so a lower state may well exist. Within 50 meV/atom of it, starts reached 639 states, 389 of them only once and 61 twice. By the Chao1 estimate about 1217 more in that range were missed.

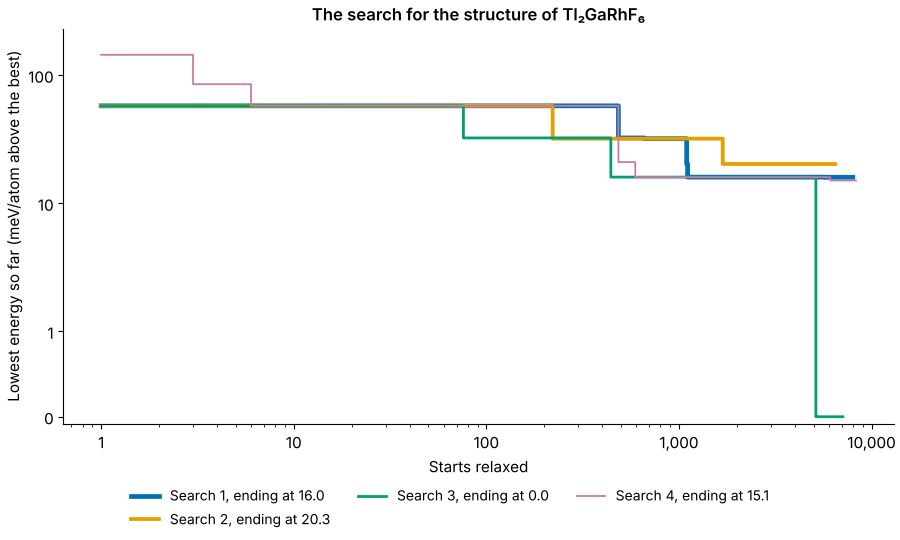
The lowest energy against the number of starts in 4 independent searches, which ended at 16.0, 20.3, 0.0 and 15.1 meV/atom above the lowest state. They were then merged, and 3,960 more starts, not shown, found nothing lower. The energy axis is linear up to 1 meV/atom and logarithmic above.

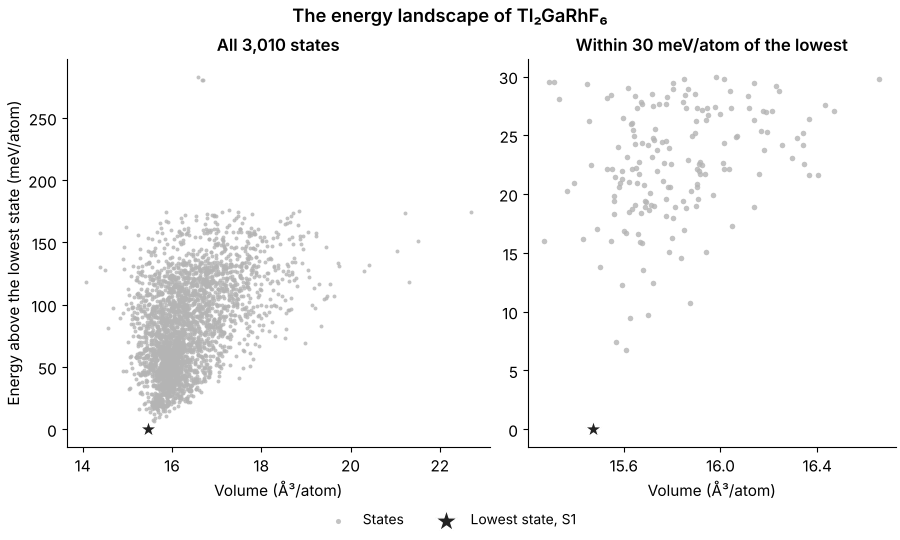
The energy and volume of the 3,010 states that the search relaxed fully, of which 171 lie within 30 meV/atom of the lowest. The lowest, S1, has space group P-1 and 15.47 Å³/atom. Only the lower starts were followed to the end, so high states are under-counted.

## The low-lying structures

S1, with 40 atoms in the cell that was calculated:
P-1; a 5.546, b 10.434, c 11.173, α 105.1, β 95.4, γ 93.8
Tl 2i 0.538 0.930 0.196
Tl 2i 0.967 0.318 0.842
Tl 2i 0.501 0.271 0.236
Tl 2i 0.544 0.250 0.583
Ga 1g 0.000 0.500 0.500
Ga 1b 0.000 0.000 0.500
Ga 1a 0.000 0.000 0.000
Ga 1e 0.500 0.500 0.000
Rh 2i 0.112 0.186 0.315
Rh 2i 0.070 0.673 0.817
F 2i 0.166 0.342 0.470
F 2i 0.823 0.107 0.410
F 2i 0.031 0.015 0.174
F 2i 0.097 0.148 0.634
F 2i 0.297 0.598 0.540
F 2i 0.725 0.958 0.576
F 2i 0.133 0.832 0.973
F 2i 0.203 0.552 0.938
F 2i 0.998 0.503 0.673
F 2i 0.676 0.577 0.894
F 2i 0.306 0.086 0.018
F 2i 0.554 0.662 0.125
Tl has 3 to 7 F at 2.52–3.06 Å (uncounted ones from 3.11); Ga has 6 F at 1.83–1.94 Å; Rh has 3 or 4 F at 2.03–2.34 Å; Rh–Rh contacts of 2.54 Å; Tl–Rh contacts of 2.57–2.60 Å.
Volume 15.47 Å³/atom. Energy 0.0 meV/atom.
By those neighbours, the Tl polyhedra share corners and edges with one another and form a three-dimensional network; no two Ga share an anion; no two Rh share an anion. All the bonds between cations and anions together form a three-dimensional network.

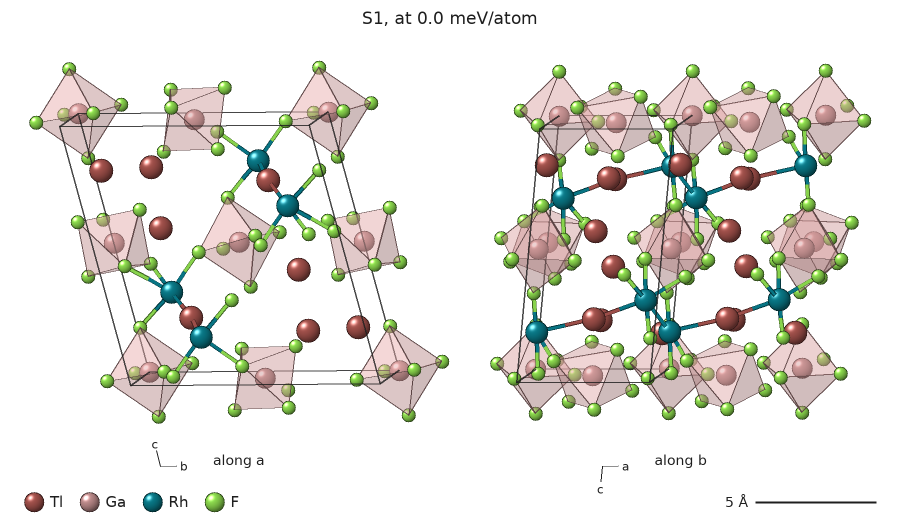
S1, at 0.0 meV/atom, seen along a (left) and along b (right), with its conventional cell outlined. Polyhedra are drawn round Ga, and the bonds of Tl are left out.

S2, with 40 atoms in the cell that was calculated:
P1; a 5.547, b 8.638, c 13.043, α 90.0, β 90.0, γ 87.4
Tl 0.822 0.172 0.564
Tl 0.235 0.960 0.401
Tl 0.717 0.777 0.542
Tl 0.619 0.495 0.241
Tl 0.821 0.171 0.916
Tl 0.718 0.776 0.940
Tl 0.235 0.962 0.081
Tl 0.830 0.524 0.741
Ga 0.230 0.504 0.993
Ga 0.323 0.029 0.741
Ga 0.230 0.505 0.489
Ga 0.708 0.004 0.241
Rh 0.219 0.347 0.241
Rh 0.034 0.617 0.241
Rh 0.422 0.397 0.741
Rh 0.219 0.669 0.741
F 0.218 0.336 0.398
F 0.040 0.633 0.085
F 0.124 0.221 0.740
F 0.518 0.835 0.741
F 0.217 0.335 0.084
F 0.039 0.633 0.397
F 0.596 0.157 0.740
F 0.050 0.911 0.741
F 0.502 0.578 0.052
F 0.946 0.454 0.552
F 0.346 0.032 0.882
F 0.345 0.031 0.599
F 0.418 0.385 0.897
F 0.501 0.579 0.430
F 0.409 0.118 0.241
F 0.989 0.874 0.240
F 0.419 0.386 0.584
F 0.233 0.678 0.898
F 0.891 0.185 0.241
F 0.516 0.828 0.240
F 0.233 0.678 0.584
F 0.946 0.453 0.930
F 0.710 0.000 0.385
F 0.710 0.001 0.096
Tl has 3 to 8 F at 2.56–3.08 Å (uncounted ones from 3.13); Ga has 6 F at 1.84–1.95 Å; Rh has 3 or 4 F at 2.04–2.35 Å; Tl–Rh contacts of 2.55–2.61 Å; Rh–Rh contacts of 2.51–2.56 Å.
Volume 15.61 Å³/atom. Energy +6.8 meV/atom.
By those neighbours, the Tl polyhedra share corners, edges and faces with one another and form a three-dimensional network; no two Ga share an anion; no two Rh share an anion. All the bonds between cations and anions together form a three-dimensional network.

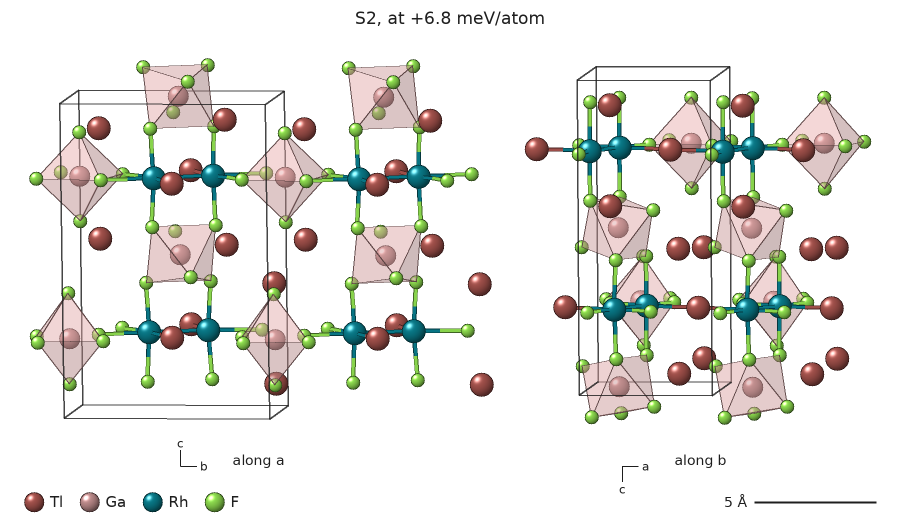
S2, at +6.8 meV/atom, seen along a (left) and along b (right), with its conventional cell outlined. Polyhedra are drawn round Ga, and the bonds of Tl are left out.

S3, with 40 atoms in the cell that was calculated:
P1; a 5.543, b 8.633, c 13.168, α 85.8, β 82.4, γ 88.2
Tl 0.237 0.754 0.543
Tl 0.728 0.975 0.410
Tl 0.306 0.151 0.578
Tl 0.286 0.494 0.246
Tl 0.229 0.842 0.912
Tl 0.306 0.238 0.949
Tl 0.781 0.024 0.082
Tl 0.275 0.494 0.745
Ga 0.777 0.502 0.997
Ga 0.770 0.995 0.745
Ga 0.777 0.489 0.493
Ga 0.254 0.988 0.245
Rh 0.697 0.634 0.243
Rh 0.872 0.361 0.246
Rh 0.676 0.631 0.743
Rh 0.872 0.359 0.748
F 0.632 0.632 0.399
F 0.932 0.363 0.090
F 0.966 0.806 0.750
F 0.575 0.186 0.739
F 0.763 0.663 0.086
F 0.795 0.329 0.402
F 0.504 0.872 0.728
F 0.038 0.118 0.761
F 0.481 0.427 0.057
F 0.077 0.561 0.436
F 0.680 0.976 0.886
F 0.859 0.014 0.604
F 0.620 0.629 0.899
F 0.927 0.361 0.592
F 0.546 0.871 0.240
F 0.965 0.110 0.249
F 0.754 0.654 0.586
F 0.797 0.336 0.904
F 0.062 0.810 0.239
F 0.442 0.165 0.250
F 0.471 0.433 0.554
F 0.081 0.558 0.934
F 0.203 0.960 0.390
F 0.299 0.014 0.100
Tl has 4 to 8 F at 2.51–3.14 Å (uncounted ones from 3.03); Ga has 6 F at 1.84–1.94 Å; Rh has 3 or 4 F at 2.04–2.27 Å; Tl–Rh contacts of 2.55–2.61 Å; Rh–Rh contacts of 2.52–2.56 Å.
Volume 15.57 Å³/atom. Energy +7.4 meV/atom.
By those neighbours, the Tl polyhedra share corners and edges with one another and form a three-dimensional network; no two Ga share an anion; no two Rh share an anion. All the bonds between cations and anions together form a three-dimensional network.

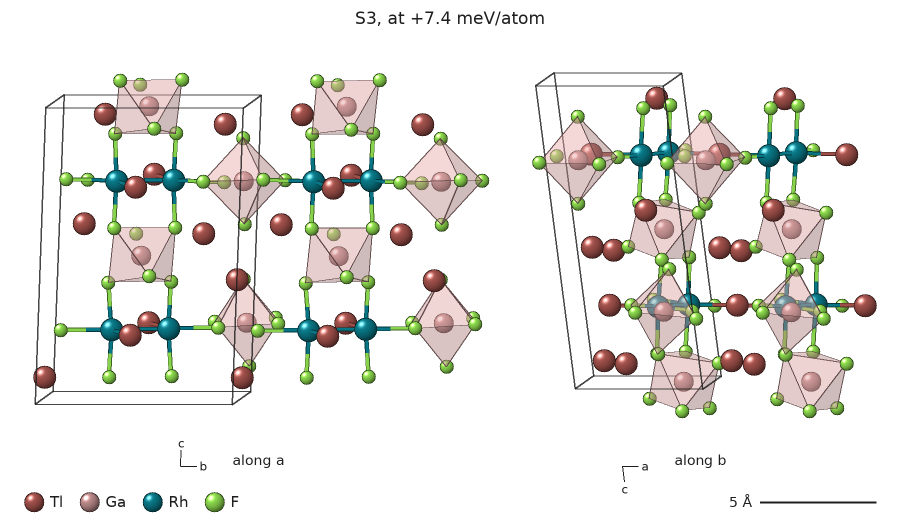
S3, at +7.4 meV/atom, seen along a (left) and along b (right), with its conventional cell outlined. Polyhedra are drawn round Ga, and the bonds of Tl are left out.

S4, with 40 atoms in the cell that was calculated:
P-1; a 5.503, b 10.669, c 11.012, α 75.2, β 88.3, γ 89.7
Tl 2i 0.439 0.081 0.217
Tl 2i 0.021 0.668 0.834
Tl 2i 0.423 0.737 0.237
Tl 2i 0.453 0.746 0.578
Ga 1g 0.000 0.500 0.500
Ga 1b 0.000 0.000 0.500
Ga 1a 0.000 0.000 0.000
Ga 1e 0.500 0.500 0.000
Rh 2i 0.832 0.813 0.311
Rh 2i 0.998 0.331 0.824
F 2i 0.826 0.660 0.466
F 2i 0.165 0.897 0.400
F 2i 0.865 0.978 0.166
F 2i 0.951 0.853 0.628
F 2i 0.713 0.410 0.532
F 2i 0.289 0.041 0.573
F 2i 0.042 0.182 0.983
F 2i 0.804 0.446 0.943
F 2i 0.003 0.493 0.676
F 2i 0.338 0.419 0.889
F 2i 0.701 0.041 0.933
F 2i 0.476 0.348 0.127
Tl has 4 to 8 F at 2.49–3.12 Å (uncounted ones from 3.08); Ga has 6 F at 1.83–1.95 Å; Rh has 4 F at 2.04–2.39 Å; Rh–Rh contacts of 2.55 Å; Tl–Rh contacts of 2.59–2.62 Å.
Volume 15.62 Å³/atom. Energy +9.4 meV/atom.
By those neighbours, the Tl polyhedra share corners and edges with one another and form sheets; no two Ga share an anion; no two Rh share an anion. All the bonds between cations and anions together form a three-dimensional network.

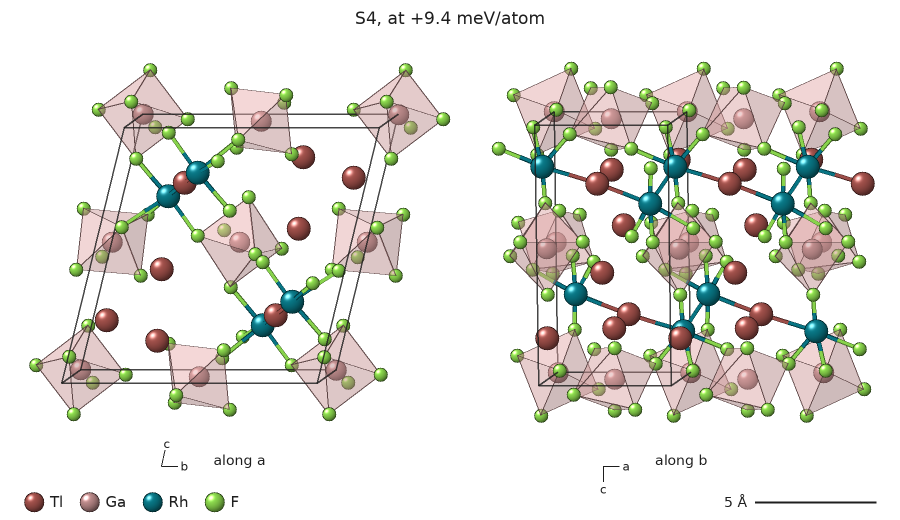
S4, at +9.4 meV/atom, seen along a (left) and along b (right), with its conventional cell outlined. Polyhedra are drawn round Ga, and the bonds of Tl are left out.

S5, with 40 atoms in the cell that was calculated:
C2/m; a 17.222, b 13.257, c 5.502, α 90.0, β 91.2, γ 90.0
Tl 8j 0.094 0.674 0.945
Tl 4h 0.000 0.165 0.500
Tl 4i 0.263 0.500 0.923
Ga 4f 0.750 0.750 0.500
Ga 2d 0.000 0.500 0.500
Ga 2a 0.000 0.000 0.000
Rh 4i 0.188 0.500 0.332
Rh 4i 0.673 0.500 0.497
F 8j 0.183 0.346 0.344
F 4i 0.101 0.500 0.667
F 4h 0.000 0.362 0.500
F 8j 0.772 0.693 0.206
F 4i 0.941 0.500 0.790
F 8j 0.667 0.345 0.519
F 4i 0.556 0.500 0.301
F 4i 0.597 0.500 0.834
F 4g 0.000 0.860 0.000
Tl has 4 to 7 F at 2.48–3.10 Å; Ga has 6 F at 1.83–1.95 Å; Rh has 4 F at 2.04–2.40 Å; Rh–Rh contacts of 2.55 Å; Tl–Rh contacts of 2.58–2.61 Å.
Volume 15.70 Å³/atom. Energy +9.7 meV/atom.
By those neighbours, the Tl polyhedra share corners and edges with one another and form sheets; no two Ga share an anion; no two Rh share an anion. All the bonds between cations and anions together form a three-dimensional network.

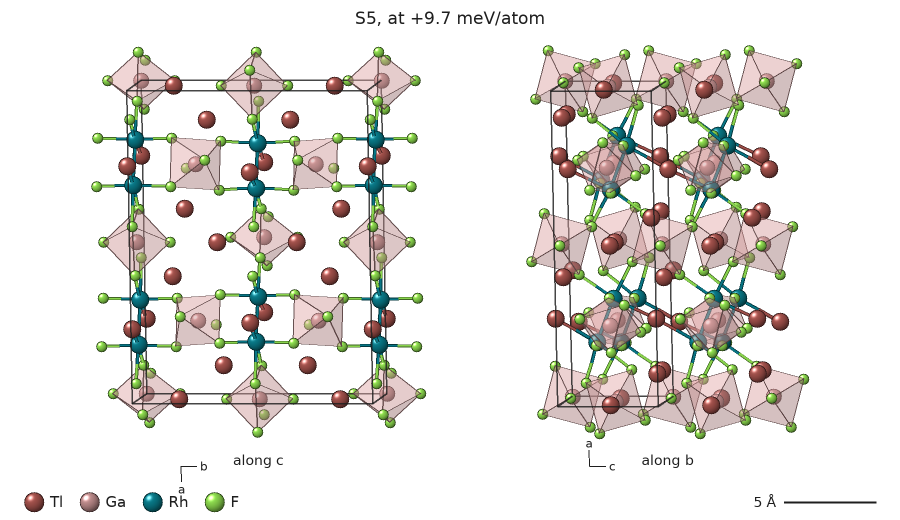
S5, at +9.7 meV/atom, seen along c (left) and along b (right), with its conventional cell outlined. Polyhedra are drawn round Ga, and the bonds of Tl are left out.

S6, with 40 atoms in the cell that was calculated:
P-1; a 5.586, b 10.863, c 10.911, α 106.3, β 90.8, γ 91.8
Tl 2i 0.976 0.797 0.083
Tl 2i 0.523 0.181 0.639
Tl 2i 0.108 0.774 0.728
Tl 2i 0.013 0.431 0.718
Ga 1h 0.500 0.500 0.500
Ga 1e 0.500 0.500 0.000
Ga 1d 0.500 0.000 0.000
Ga 1b 0.000 0.000 0.500
Rh 2i 0.472 0.681 0.820
Rh 2i 0.334 0.186 0.309
F 2i 0.474 0.516 0.676
F 2i 0.718 0.580 0.906
F 2i 0.495 0.823 0.985
F 2i 0.431 0.361 0.858
F 2i 0.219 0.586 0.504
F 2i 0.751 0.415 0.054
F 2i 0.338 0.025 0.158
F 2i 0.270 0.055 0.426
F 2i 0.329 0.338 0.470
F 2i 0.794 0.088 0.417
F 2i 0.209 0.980 0.912
F 2i 0.965 0.852 0.358
Tl has 3 to 8 F at 2.52–3.19 Å (uncounted ones from 3.21); Ga has 6 F at 1.84–1.95 Å; Rh has 3 or 4 F at 2.02–2.30 Å; Rh–Rh contacts of 2.51 Å; Tl–Rh contacts of 2.57–2.61 Å.
Volume 15.88 Å³/atom. Energy +10.7 meV/atom.
By those neighbours, the Tl polyhedra share corners, edges and faces with one another and form sheets; no two Ga share an anion; no two Rh share an anion. All the bonds between cations and anions together form a three-dimensional network.

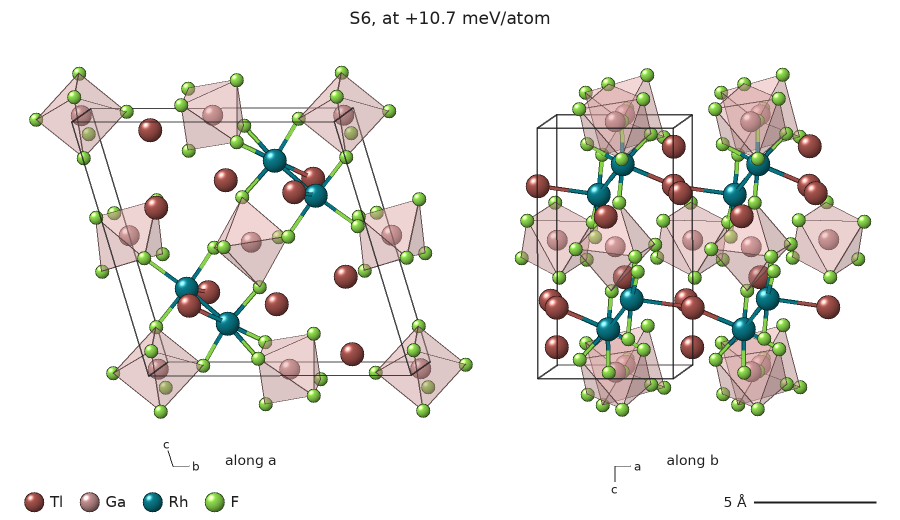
S6, at +10.7 meV/atom, seen along a (left) and along b (right), with its conventional cell outlined. Polyhedra are drawn round Ga, and the bonds of Tl are left out.

S7, with 40 atoms in the cell that was calculated:
P21; a 5.620, b 16.807, c 6.757, α 90.0, β 102.2, γ 90.0
Tl 2a 0.632 0.013 0.219
Tl 2a 0.851 0.247 0.522
Tl 2a 0.080 0.571 0.129
Tl 2a 0.857 0.372 0.949
Ga 2a 0.638 0.744 0.965
Ga 2a 0.756 0.489 0.458
Rh 2a 0.263 0.317 0.518
Rh 2a 0.558 0.678 0.455
F 2a 0.049 0.216 0.918
F 2a 0.511 0.677 0.145
F 2a 0.458 0.547 0.440
F 2a 0.059 0.439 0.477
F 2a 0.230 0.314 0.211
F 2a 0.615 0.664 0.764
F 2a 0.604 0.393 0.515
F 2a 0.895 0.594 0.436
F 2a 0.335 0.328 0.832
F 2a 0.827 0.509 0.737
F 2a 0.686 0.478 0.180
F 2a 0.669 0.277 0.154
Tl has 4 to 7 F at 2.50–3.00 Å (uncounted ones from 3.05); Ga has 6 F at 1.83–1.95 Å; Rh has 4 F at 2.04–2.39 Å; Tl–Rh contacts of 2.60–2.61 Å; Rh–Rh contacts of 2.54 Å.
Volume 15.59 Å³/atom. Energy +12.3 meV/atom.
By those neighbours, the Tl polyhedra share corners and edges with one another and form a three-dimensional network; no two Ga share an anion; no two Rh share an anion. All the bonds between cations and anions together form a three-dimensional network.

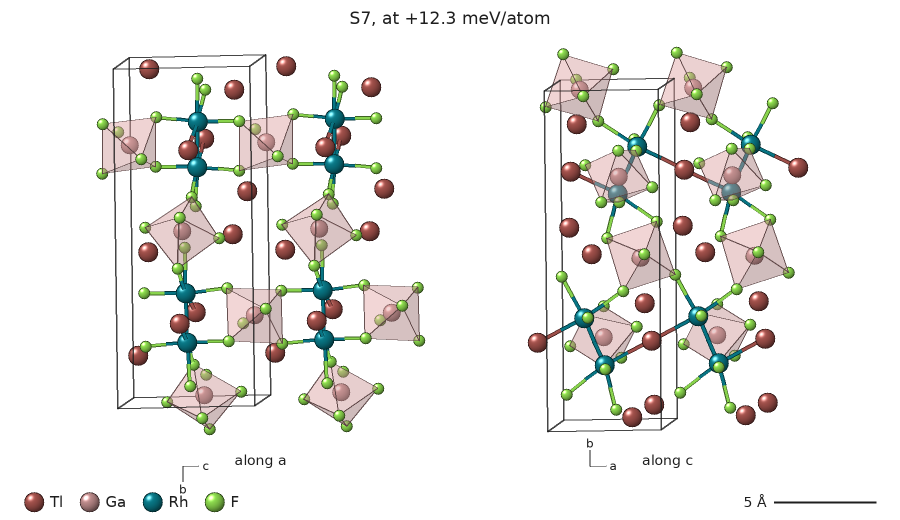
S7, at +12.3 meV/atom, seen along a (left) and along c (right), with its conventional cell outlined. Polyhedra are drawn round Ga, and the bonds of Tl are left out.

S8, with 40 atoms in the cell that was calculated:
P1; a 5.576, b 8.634, c 13.077, α 89.8, β 89.3, γ 87.3
Tl 0.809 0.171 0.578
Tl 0.246 0.987 0.407
Tl 0.728 0.770 0.540
Tl 0.616 0.511 0.247
Tl 0.794 0.896 0.891
Tl 0.725 0.268 0.035
Tl 0.278 0.919 0.082
Tl 0.835 0.519 0.747
Ga 0.223 0.522 0.992
Ga 0.303 0.041 0.741
Ga 0.238 0.501 0.492
Ga 0.731 0.000 0.247
Rh 0.229 0.349 0.241
Rh 0.040 0.618 0.245
Rh 0.423 0.400 0.746
Rh 0.219 0.671 0.739
F 0.231 0.333 0.399
F 0.029 0.636 0.088
F 0.116 0.233 0.737
F 0.503 0.848 0.740
F 0.219 0.346 0.084
F 0.055 0.631 0.400
F 0.581 0.155 0.763
F 0.038 0.916 0.719
F 0.491 0.591 0.053
F 0.952 0.452 0.553
F 0.252 0.022 0.880
F 0.360 0.052 0.602
F 0.416 0.397 0.900
F 0.514 0.571 0.432
F 0.441 0.120 0.234
F 0.012 0.873 0.254
F 0.423 0.386 0.589
F 0.221 0.689 0.895
F 0.914 0.184 0.237
F 0.536 0.826 0.256
F 0.240 0.677 0.583
F 0.952 0.457 0.929
F 0.723 0.016 0.389
F 0.751 0.978 0.104
Tl has 3 to 9 F at 2.51–3.18 Å (uncounted ones from 3.03); Ga has 6 F at 1.83–1.97 Å; Rh has 3 or 4 F at 2.02–2.31 Å; Tl–Rh contacts of 2.56–2.63 Å; Rh–Rh contacts of 2.51–2.56 Å.
Volume 15.72 Å³/atom. Energy +12.4 meV/atom.
By those neighbours, the Tl polyhedra share corners, edges and faces with one another and form a three-dimensional network; no two Ga share an anion; no two Rh share an anion. All the bonds between cations and anions together form a three-dimensional network.

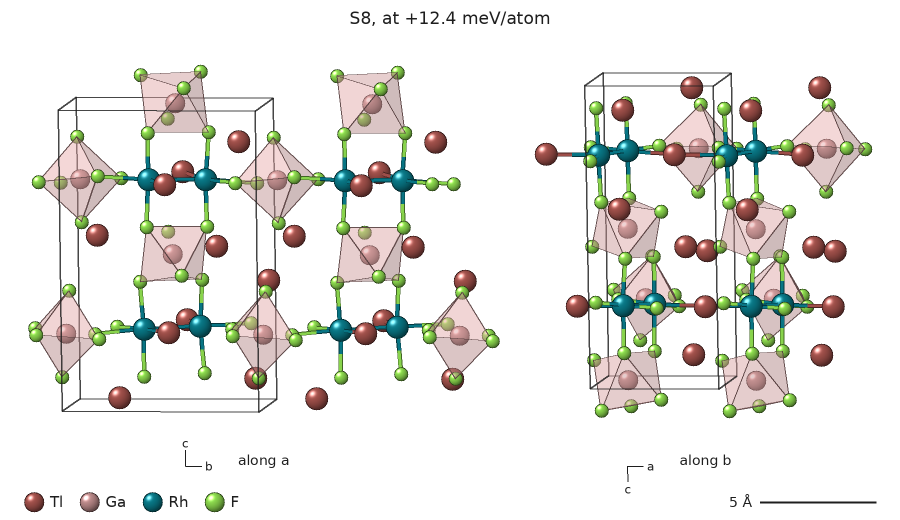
S8, at +12.4 meV/atom, seen along a (left) and along b (right), with its conventional cell outlined. Polyhedra are drawn round Ga, and the bonds of Tl are left out.

S9, with 40 atoms in the cell that was calculated:
P1; a 5.539, b 8.697, c 13.043, α 90.0, β 90.0, γ 86.6
Tl 0.172 0.830 0.321
Tl 0.778 0.070 0.158
Tl 0.283 0.224 0.306
Tl 0.369 0.498 0.999
Tl 0.172 0.831 0.678
Tl 0.283 0.225 0.693
Tl 0.778 0.070 0.841
Tl 0.162 0.485 0.499
Ga 0.762 0.499 0.751
Ga 0.674 0.976 0.500
Ga 0.762 0.499 0.248
Ga 0.302 0.962 0.999
Rh 0.762 0.648 0.999
Rh 0.952 0.378 0.999
Rh 0.570 0.609 0.499
Rh 0.778 0.336 0.499
F 0.768 0.664 0.156
F 0.954 0.369 0.842
F 0.873 0.784 0.499
F 0.479 0.172 0.500
F 0.767 0.664 0.843
F 0.954 0.369 0.157
F 0.400 0.851 0.499
F 0.947 0.094 0.500
F 0.489 0.422 0.806
F 0.045 0.551 0.310
F 0.651 0.977 0.641
F 0.652 0.978 0.358
F 0.573 0.620 0.655
F 0.489 0.422 0.193
F 0.625 0.899 0.999
F 0.080 0.126 0.999
F 0.574 0.620 0.343
F 0.765 0.326 0.656
F 0.122 0.797 0.999
F 0.620 0.238 0.999
F 0.765 0.326 0.343
F 0.045 0.551 0.688
F 0.327 0.992 0.140
F 0.327 0.993 0.859
Tl has 3 to 8 F at 2.57–3.09 Å (uncounted ones from 3.12); Ga has 5 or 6 F at 1.80–1.97 Å; Rh has 4 F at 2.04–2.44 Å; Tl–Rh contacts of 2.56–2.60 Å; Rh–Rh contacts of 2.51–2.57 Å.
Volume 15.68 Å³/atom. Energy +13.5 meV/atom.
By those neighbours, the Tl polyhedra share corners, edges and faces with one another and form a three-dimensional network; no two Ga share an anion; no two Rh share an anion. All the bonds between cations and anions together form a three-dimensional network.

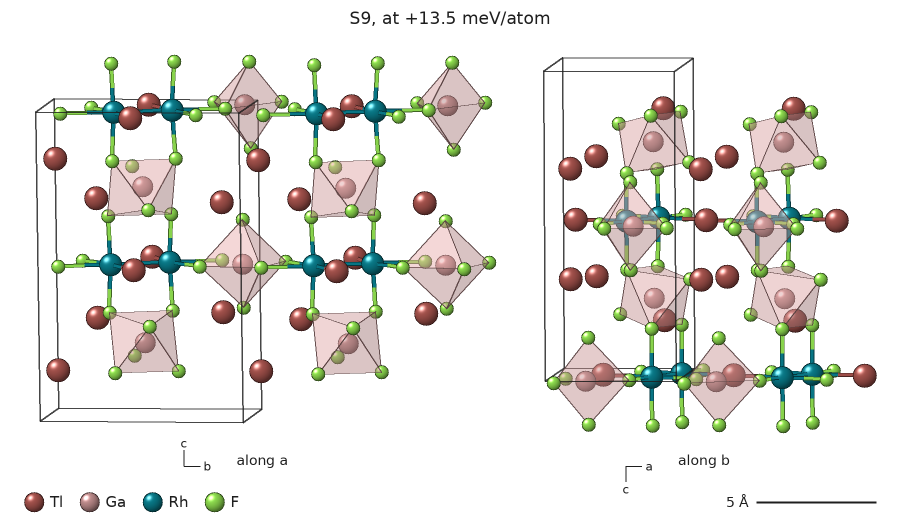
S9, at +13.5 meV/atom, seen along a (left) and along b (right), with its conventional cell outlined. Polyhedra are drawn round Ga, and the bonds of Tl are left out.

S10, with 40 atoms in the cell that was calculated:
P1; a 5.594, b 8.574, c 13.015, α 86.3, β 85.5, γ 86.6
Tl 0.190 0.748 0.545
Tl 0.748 0.960 0.414
Tl 0.275 0.147 0.584
Tl 0.363 0.501 0.243
Tl 0.235 0.842 0.914
Tl 0.313 0.245 0.957
Tl 0.787 0.985 0.090
Tl 0.259 0.507 0.753
Ga 0.791 0.510 0.004
Ga 0.747 0.016 0.750
Ga 0.692 0.494 0.498
Ga 0.287 0.993 0.252
Rh 0.923 0.613 0.257
Rh 0.773 0.343 0.255
Rh 0.653 0.650 0.747
Rh 0.857 0.377 0.750
F 0.502 0.624 0.415
F 0.886 0.345 0.101
F 0.943 0.822 0.753
F 0.555 0.211 0.745
F 0.847 0.654 0.104
F 0.705 0.323 0.413
F 0.480 0.896 0.730
F 0.018 0.130 0.768
F 0.480 0.476 0.052
F 0.959 0.580 0.416
F 0.665 0.996 0.890
F 0.814 0.039 0.608
F 0.653 0.657 0.905
F 0.901 0.388 0.590
F 0.501 0.820 0.232
F 0.080 0.172 0.273
F 0.688 0.666 0.589
F 0.787 0.351 0.906
F 0.020 0.865 0.251
F 0.561 0.116 0.256
F 0.419 0.426 0.571
F 0.093 0.548 0.946
F 0.273 0.958 0.397
F 0.290 0.032 0.108
Tl has 3 to 8 F at 2.54–3.18 Å (uncounted ones from 3.13); Ga has 6 F at 1.83–1.95 Å; Rh has 3 or 4 F at 2.04–2.34 Å; Tl–Rh contacts of 2.57–2.60 Å; Rh–Rh contacts of 2.51–2.54 Å.
Volume 15.50 Å³/atom. Energy +13.8 meV/atom.
By those neighbours, the Tl polyhedra share corners and edges with one another and form a three-dimensional network; no two Ga share an anion; no two Rh share an anion. All the bonds between cations and anions together form a three-dimensional network.

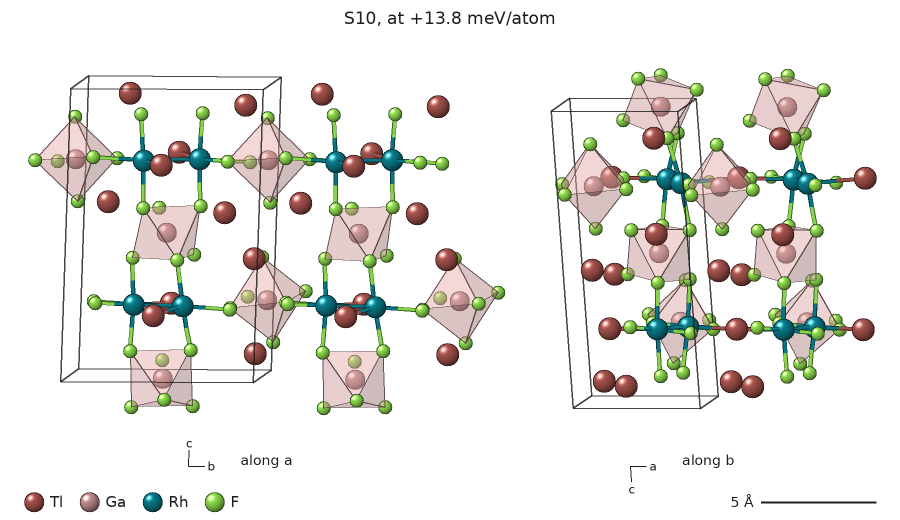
S10, at +13.8 meV/atom, seen along a (left) and along b (right), with its conventional cell outlined. Polyhedra are drawn round Ga, and the bonds of Tl are left out.

S11, with 40 atoms in the cell that was calculated:
P1; a 5.523, b 10.626, c 11.502, α 109.4, β 95.1, γ 90.5
Tl 0.531 0.950 0.198
Tl 0.479 0.070 0.794
Tl 0.970 0.331 0.829
Tl 0.447 0.271 0.208
Tl 0.527 0.240 0.568
Tl 0.499 0.738 0.396
Tl 0.006 0.709 0.124
Tl 0.552 0.734 0.748
Ga 0.088 0.498 0.484
Ga 0.030 0.991 0.493
Ga 0.007 0.012 0.989
Ga 0.482 0.502 0.006
Rh 0.873 0.218 0.294
Rh 0.933 0.814 0.672
Rh 0.126 0.680 0.796
Rh 0.015 0.349 0.166
F 0.241 0.333 0.437
F 0.892 0.649 0.519
F 0.831 0.094 0.417
F 0.208 0.885 0.583
F 0.999 0.048 0.164
F 0.995 0.989 0.816
F 0.131 0.143 0.628
F 0.937 0.837 0.361
F 0.379 0.593 0.530
F 0.797 0.387 0.432
F 0.762 0.957 0.573
F 0.305 0.018 0.419
F 0.150 0.841 0.958
F 0.902 0.189 0.010
F 0.737 0.549 0.931
F 0.503 0.673 0.124
F 0.073 0.505 0.651
F 0.091 0.509 0.322
F 0.253 0.556 0.900
F 0.670 0.439 0.121
F 0.321 0.081 0.013
F 0.707 0.930 0.966
F 0.189 0.465 0.068
F 0.456 0.329 0.889
Tl has 2 to 9 F at 2.51–3.28 Å (uncounted ones from 3.03); Ga has 6 F at 1.82–1.98 Å; Rh has 3 or 4 F at 2.02–2.34 Å; Rh–Rh contacts of 2.50–2.52 Å; Tl–Rh contacts of 2.57–2.61 Å.
Volume 15.84 Å³/atom. Energy +14.5 meV/atom.
By those neighbours, the Tl polyhedra share corners, edges and faces with one another and form a three-dimensional network; no two Ga share an anion; no two Rh share an anion. All the bonds between cations and anions together form a three-dimensional network.

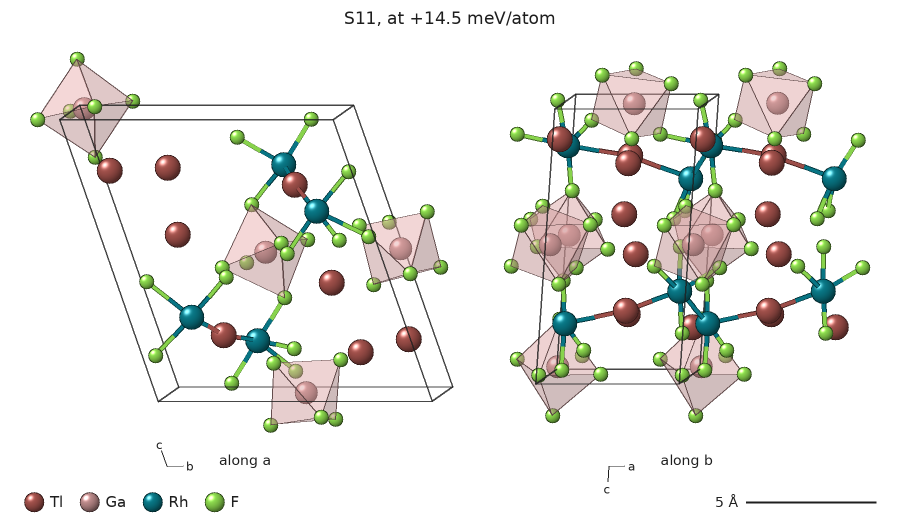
S11, at +14.5 meV/atom, seen along a (left) and along b (right), with its conventional cell outlined. Polyhedra are drawn round Ga, and the bonds of Tl are left out.

S12, with 40 atoms in the cell that was calculated:
P-1; a 5.644, b 6.639, c 17.372, α 82.8, β 84.3, γ 78.8
Tl 2i 0.039 0.211 0.540
Tl 2i 0.445 0.488 0.769
Tl 2i 0.349 0.873 0.945
Tl 2i 0.491 0.094 0.358
Ga 2i 0.052 0.997 0.234
Ga 1c 0.000 0.500 0.000
Ga 1h 0.500 0.500 0.500
Rh 2i 0.844 0.493 0.830
Rh 2i 0.939 0.490 0.304
F 2i 0.249 0.874 0.794
F 2i 0.218 0.193 0.177
F 2i 0.286 0.519 0.044
F 2i 0.906 0.179 0.844
F 2i 0.156 0.491 0.895
F 2i 0.928 0.786 0.983
F 2i 0.888 0.804 0.304
F 2i 0.776 0.469 0.428
F 2i 0.001 0.172 0.320
F 2i 0.288 0.475 0.426
F 2i 0.667 0.136 0.722
F 2i 0.444 0.788 0.475
Tl has 3 to 7 F at 2.52–3.07 Å; Ga has 6 F at 1.83–1.96 Å; Rh has 3 or 4 F at 2.04–2.25 Å; Tl–Rh contacts of 2.59 Å; Rh–Rh contacts of 2.52 Å.
Volume 15.79 Å³/atom. Energy +15.1 meV/atom.
By those neighbours, the Tl polyhedra share corners, edges and faces with one another and form a three-dimensional network; no two Ga share an anion; no two Rh share an anion. All the bonds between cations and anions together form a three-dimensional network.

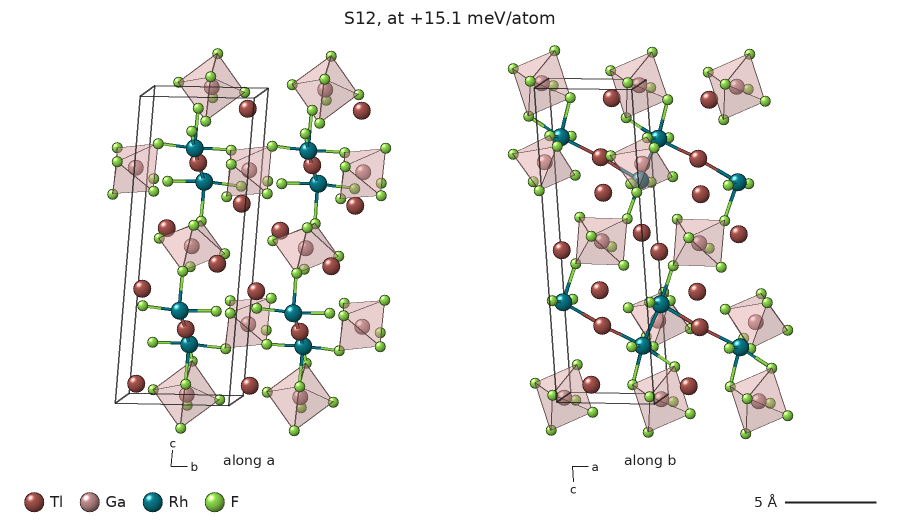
S12, at +15.1 meV/atom, seen along a (left) and along b (right), with its conventional cell outlined. Polyhedra are drawn round Ga, and the bonds of Tl are left out.

S13, with 40 atoms in the cell that was calculated:
P1; a 7.716, b 9.093, c 9.313, α 85.5, β 78.4, γ 86.7
Tl 0.257 0.605 0.034
Tl 0.464 0.012 0.027
Tl 0.773 0.351 0.076
Tl 0.690 0.741 0.271
Tl 0.539 0.407 0.422
Tl 0.951 0.992 0.532
Tl 0.235 0.277 0.795
Tl 0.175 0.688 0.687
Ga 0.969 0.990 0.023
Ga 0.725 0.532 0.736
Ga 0.457 0.010 0.533
Ga 0.066 0.442 0.404
Rh 0.246 0.138 0.234
Rh 0.667 0.871 0.824
Rh 0.751 0.136 0.733
Rh 0.176 0.871 0.325
F 0.427 0.139 0.367
F 0.481 0.882 0.698
F 0.271 0.410 0.252
F 0.855 0.442 0.561
F 0.558 0.168 0.610
F 0.863 0.839 0.945
F 0.635 0.350 0.829
F 0.384 0.767 0.166
F 0.187 0.932 0.928
F 0.750 0.047 0.126
F 0.923 0.485 0.825
F 0.603 0.634 0.900
F 0.933 0.132 0.865
F 0.002 0.860 0.189
F 0.529 0.554 0.647
F 0.112 0.641 0.414
F 0.064 0.152 0.101
F 0.362 0.854 0.452
F 0.030 0.241 0.397
F 0.822 0.714 0.659
F 0.677 0.952 0.434
F 0.236 0.072 0.628
F 0.208 0.405 0.548
F 0.930 0.495 0.264
Tl has 3 to 8 F at 2.37–3.29 Å (uncounted ones from 3.05); Ga has 6 F at 1.81–1.96 Å; Rh has 3 or 4 F at 2.03–2.29 Å; Rh–Rh contacts of 2.56–2.57 Å; Tl–Rh contacts of 2.57–2.59 Å.
Volume 15.94 Å³/atom. Energy +15.1 meV/atom.
By those neighbours, the Tl polyhedra share corners and edges with one another and form a three-dimensional network; the Ga polyhedra share corners with one another and form isolated groups; no two Rh share an anion. All the bonds between cations and anions together form a three-dimensional network.

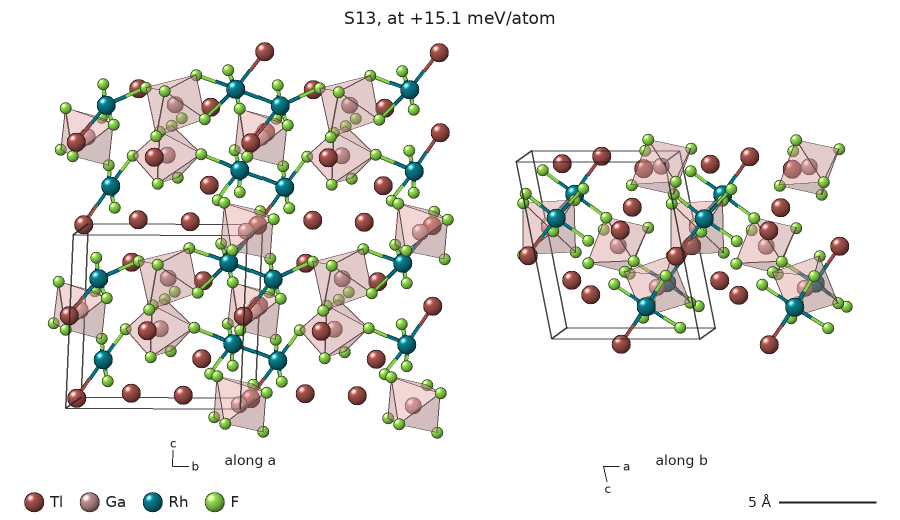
S13, at +15.1 meV/atom, seen along a (left) and along b (right), with its conventional cell outlined. Polyhedra are drawn round Ga, and the bonds of Tl are left out.

S14, with 40 atoms in the cell that was calculated:
Pm; a 5.703, b 12.857, c 8.570, α 90.0, β 93.8, γ 90.0
Tl 2c 0.348 0.671 0.845
Tl 2c 0.761 0.845 0.044
Tl 2c 0.218 0.703 0.234
Tl 1a 0.373 0.000 0.502
Tl 1b 0.355 0.500 0.470
Ga 2c 0.732 0.248 0.498
Ga 1b 0.838 0.500 0.961
Ga 1a 0.278 0.000 0.021
Rh 1a 0.761 0.000 0.668
Rh 1a 0.941 0.000 0.409
Rh 1b 0.733 0.500 0.322
Rh 1b 0.952 0.500 0.589
F 2c 0.756 0.840 0.675
F 2c 0.957 0.162 0.405
F 1b 0.109 0.500 0.837
F 1b 0.566 0.500 0.074
F 1b 0.649 0.500 0.766
F 1b 0.023 0.500 0.158
F 2c 0.506 0.171 0.384
F 2c 0.959 0.661 0.593
F 2c 0.856 0.356 0.959
F 2c 0.488 0.324 0.573
F 1a 0.527 0.000 0.885
F 1a 0.032 0.000 0.162
F 2c 0.739 0.340 0.318
F 1a 0.046 0.000 0.854
F 1a 0.509 0.000 0.187
F 2c 0.269 0.854 0.025
Tl has 3 to 8 F at 2.51–3.16 Å (uncounted ones from 3.05); Ga has 6 F at 1.85–1.95 Å; Rh has 3 or 4 F at 2.05–2.37 Å; Rh–Rh contacts of 2.51–2.54 Å; Tl–Rh contacts of 2.54–2.58 Å.
Volume 15.68 Å³/atom. Energy +15.8 meV/atom.
By those neighbours, the Tl polyhedra share corners, edges and faces with one another and form sheets; no two Ga share an anion; no two Rh share an anion. All the bonds between cations and anions together form a three-dimensional network.

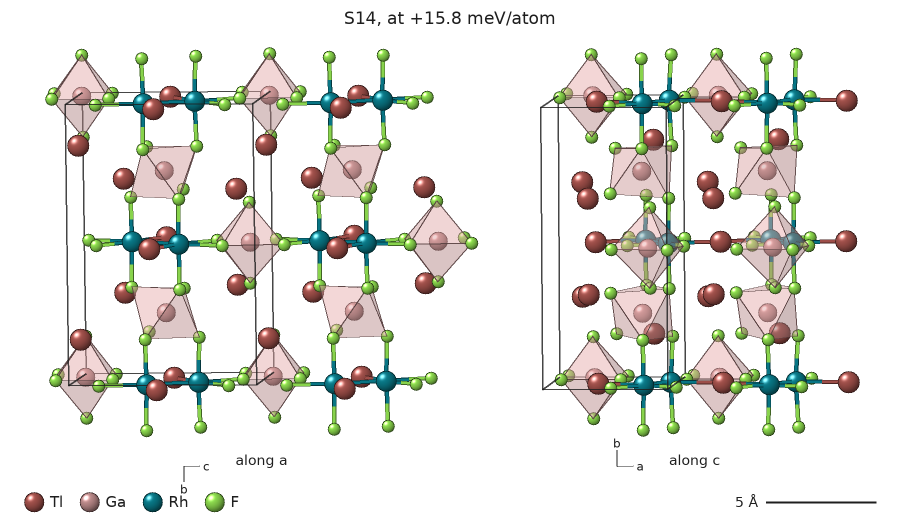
S14, at +15.8 meV/atom, seen along a (left) and along c (right), with its conventional cell outlined. Polyhedra are drawn round Ga, and the bonds of Tl are left out.

S15, with 20 atoms in the cell that was calculated:
P1; a 5.539, b 6.692, c 8.663, α 88.9, β 85.2, γ 78.3
Tl 0.045 0.987 0.511
Tl 0.234 0.723 0.032
Tl 0.069 0.359 0.241
Tl 0.940 0.403 0.832
Ga 0.604 0.043 0.986
Ga 0.541 0.511 0.495
Rh 0.664 0.995 0.358
Rh 0.448 0.015 0.630
F 0.864 0.038 0.112
F 0.314 0.037 0.879
F 0.702 0.685 0.359
F 0.394 0.328 0.626
F 0.397 0.012 0.177
F 0.781 0.049 0.789
F 0.592 0.307 0.337
F 0.504 0.704 0.657
F 0.680 0.758 0.979
F 0.520 0.323 0.993
F 0.852 0.391 0.551
F 0.244 0.625 0.420
Tl has 3 to 8 F at 2.52–3.13 Å (uncounted ones from 3.10); Ga has 6 F at 1.83–1.96 Å; Rh has 4 F at 2.05–2.44 Å; Tl–Rh contacts of 2.58 Å; Rh–Rh contacts of 2.55 Å.
Volume 15.67 Å³/atom. Energy +16.0 meV/atom.
By those neighbours, the Tl polyhedra share corners and edges with one another and form a three-dimensional network; no two Ga share an anion; no two Rh share an anion. All the bonds between cations and anions together form a three-dimensional network.

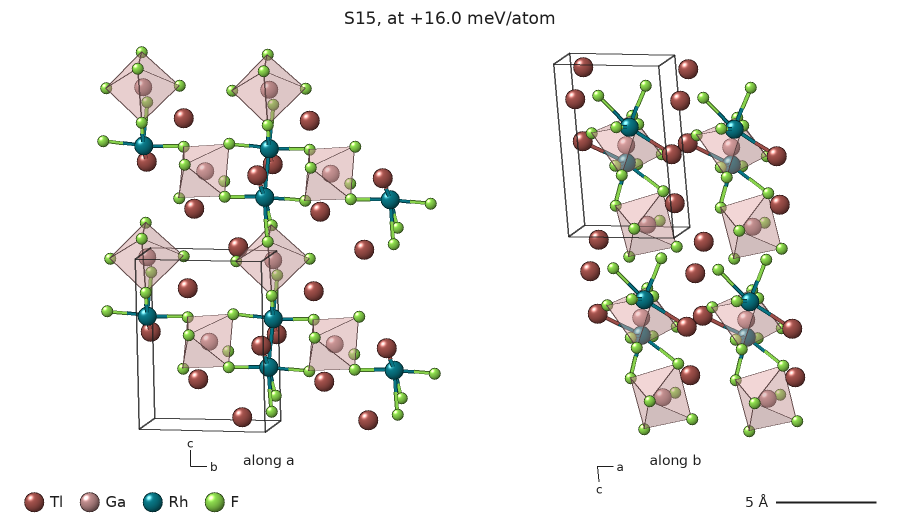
S15, at +16.0 meV/atom, seen along a (left) and along b (right), with its conventional cell outlined. Polyhedra are drawn round Ga, and the bonds of Tl are left out.

S16, with 20 atoms in the cell that was calculated:
P1; a 5.633, b 6.676, c 8.461, α 95.4, β 94.9, γ 99.3
Tl 0.026 0.813 0.525
Tl 0.508 0.514 0.998
Tl 0.502 0.101 0.745
Tl 0.545 0.958 0.265
Ga 0.010 0.009 0.001
Ga 0.474 0.498 0.496
Rh 0.078 0.500 0.859
Rh 0.934 0.515 0.138
F 0.130 0.811 0.864
F 0.883 0.205 0.132
F 0.206 0.497 0.616
F 0.744 0.516 0.373
F 0.004 0.184 0.832
F 0.017 0.831 0.166
F 0.687 0.484 0.683
F 0.280 0.545 0.309
F 0.320 0.136 0.065
F 0.700 0.880 0.934
F 0.546 0.786 0.547
F 0.405 0.217 0.453
Tl has 4 to 8 F at 2.50–3.08 Å (uncounted ones from 3.03); Ga has 6 F at 1.83–1.93 Å; Rh has 3 or 4 F at 2.04–2.34 Å; Tl–Rh contacts of 2.58 Å; Rh–Rh contacts of 2.56 Å.
Volume 15.55 Å³/atom. Energy +16.0 meV/atom.
By those neighbours, the Tl polyhedra share corners and edges with one another and form a three-dimensional network; no two Ga share an anion; no two Rh share an anion. All the bonds between cations and anions together form a three-dimensional network.

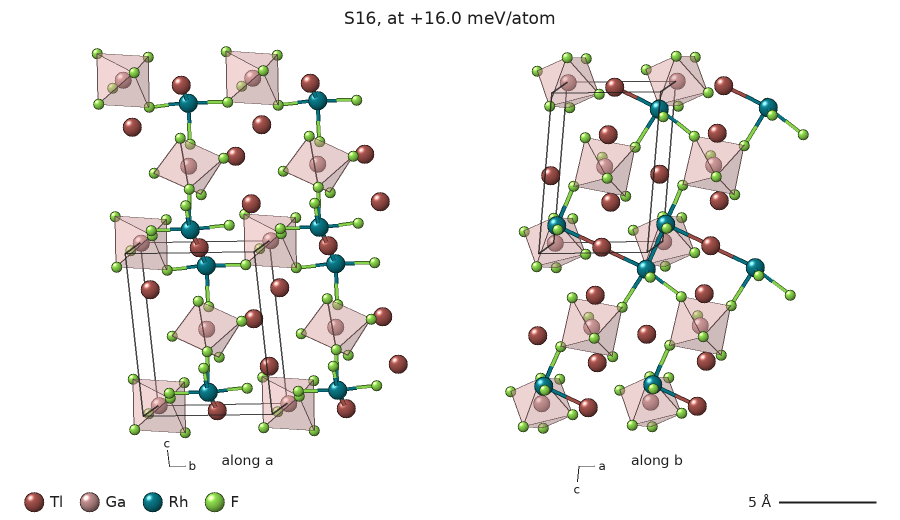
S16, at +16.0 meV/atom, seen along a (left) and along b (right), with its conventional cell outlined. Polyhedra are drawn round Ga, and the bonds of Tl are left out.

S17, with 20 atoms in the cell that was calculated:
P-1; a 6.759, b 7.471, c 7.635, α 118.3, β 110.3, γ 94.0
Tl 2i 0.702 0.350 0.366
Tl 1c 0.000 0.500 0.000
Tl 1e 0.500 0.500 0.000
Ga 1a 0.000 0.000 0.000
Ga 1b 0.000 0.000 0.500
Rh 2i 0.373 0.780 0.247
F 2i 0.074 0.036 0.787
F 2i 0.088 0.290 0.639
F 2i 0.111 0.286 0.195
F 2i 0.289 0.983 0.529
F 2i 0.283 0.958 0.110
F 2i 0.486 0.640 0.409
Tl has 3 or 4 F at 2.44–2.86 Å (uncounted ones from 2.94); Ga has 6 F at 1.82–1.98 Å; Rh has 4 F at 1.98–2.27 Å; Tl–Rh contacts of 2.51–2.55 Å.
Volume 15.27 Å³/atom. Energy +16.0 meV/atom.
By those neighbours, the Tl polyhedra share corners and edges with one another and form sheets; the Ga polyhedra share corners with one another and form chains; the Rh polyhedra share edges with one another and form isolated groups. All the bonds between cations and anions together form a three-dimensional network.

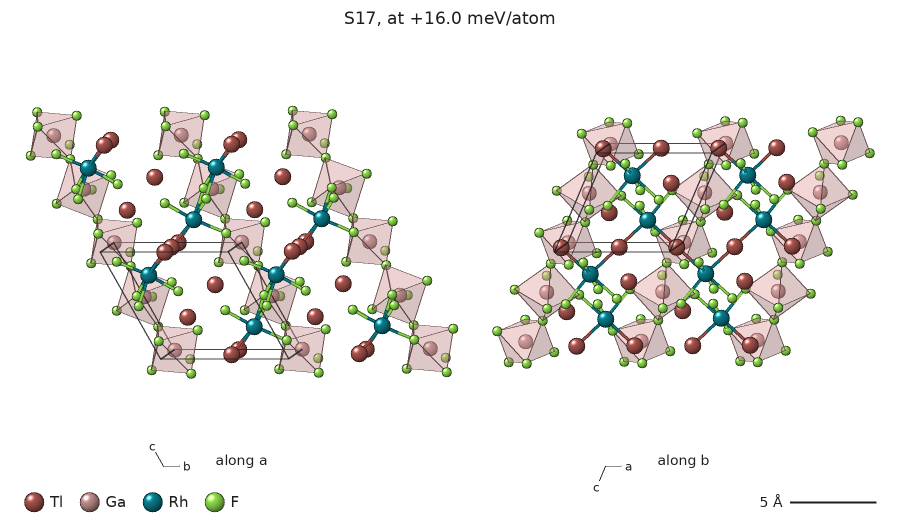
S17, at +16.0 meV/atom, seen along a (left) and along b (right), with its conventional cell outlined. Polyhedra are drawn round Ga, and the bonds of Tl are left out.

S18, with 40 atoms in the cell that was calculated:
P1; a 5.576, b 10.428, c 11.052, α 105.4, β 94.5, γ 91.3
Tl 0.630 0.931 0.186
Tl 0.500 0.082 0.802
Tl 0.002 0.318 0.848
Tl 0.503 0.281 0.238
Tl 0.555 0.259 0.584
Tl 0.470 0.765 0.416
Tl 0.059 0.664 0.166
Tl 0.450 0.738 0.758
Ga 0.996 0.503 0.495
Ga 0.022 0.002 0.504
Ga 0.096 0.009 0.996
Ga 0.517 0.508 0.997
Rh 0.137 0.183 0.316
Rh 0.858 0.818 0.686
Rh 0.026 0.673 0.819
Rh 0.928 0.310 0.178
F 0.157 0.340 0.470
F 0.818 0.662 0.529
F 0.850 0.107 0.408
F 0.182 0.893 0.598
F 0.138 0.014 0.170
F 0.962 0.986 0.829
F 0.109 0.152 0.635
F 0.936 0.853 0.371
F 0.281 0.600 0.525
F 0.702 0.411 0.460
F 0.738 0.970 0.578
F 0.300 0.038 0.427
F 0.969 0.832 0.975
F 0.835 0.123 0.047
F 0.212 0.559 0.938
F 0.804 0.443 0.058
F 0.010 0.507 0.671
F 0.998 0.487 0.316
F 0.681 0.582 0.884
F 0.349 0.443 0.112
F 0.260 0.167 0.003
F 0.390 0.931 0.962
F 0.570 0.671 0.119
F 0.468 0.349 0.869
Tl has 4 to 8 F at 2.52–3.10 Å (uncounted ones from 3.12); Ga has 6 F at 1.83–1.94 Å; Rh has 3 or 4 F at 2.02–2.38 Å; Tl–Rh contacts of 2.54–2.66 Å; Rh–Rh contacts of 2.51 Å.
Volume 15.43 Å³/atom. Energy +16.2 meV/atom.
By those neighbours, the Tl polyhedra share corners, edges and faces with one another and form a three-dimensional network; no two Ga share an anion; no two Rh share an anion. All the bonds between cations and anions together form a three-dimensional network.

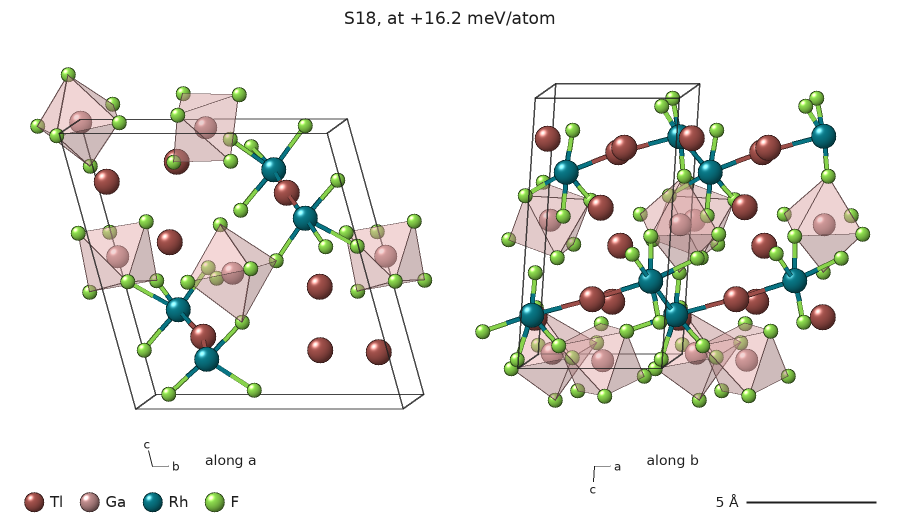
S18, at +16.2 meV/atom, seen along a (left) and along b (right), with its conventional cell outlined. Polyhedra are drawn round Ga, and the bonds of Tl are left out.

S19, with 40 atoms in the cell that was calculated:
P1; a 5.586, b 6.634, c 17.593, α 94.3, β 98.8, γ 99.6
Tl 0.927 0.030 0.356
Tl 0.422 0.168 0.228
Tl 0.982 0.479 0.482
Tl 0.926 0.893 0.118
Tl 0.858 0.843 0.829
Tl 0.897 0.473 0.000
Tl 0.613 0.203 0.718
Tl 0.051 0.895 0.631
Ga 0.397 0.995 0.997
Ga 0.975 0.495 0.244
Ga 0.488 0.978 0.486
Ga 0.204 0.507 0.754
Rh 0.539 0.473 0.415
Rh 0.345 0.499 0.070
Rh 0.452 0.485 0.934
Rh 0.425 0.485 0.549
F 0.593 0.785 0.419
F 0.293 0.186 0.067
F 0.714 0.476 0.302
F 0.239 0.498 0.189
F 0.462 0.156 0.405
F 0.417 0.816 0.080
F 0.182 0.451 0.339
F 0.744 0.509 0.152
F 0.716 0.123 0.032
F 0.166 0.849 0.456
F 0.050 0.778 0.265
F 0.904 0.206 0.221
F 0.517 0.797 0.937
F 0.372 0.173 0.551
F 0.086 0.503 0.850
F 0.362 0.495 0.667
F 0.367 0.172 0.918
F 0.510 0.799 0.566
F 0.517 0.481 0.812
F 0.900 0.530 0.696
F 0.805 0.106 0.523
F 0.075 0.866 0.967
F 0.287 0.792 0.766
F 0.116 0.218 0.737
Tl has 3 to 7 F at 2.48–3.09 Å (uncounted ones from 3.04); Ga has 6 F at 1.83–1.96 Å; Rh has 3 or 4 F at 2.03–2.36 Å (uncounted ones from 2.45); Tl–Rh contacts of 2.56–2.59 Å; Rh–Rh contacts of 2.54–2.55 Å.
Volume 15.80 Å³/atom. Energy +16.2 meV/atom.
By those neighbours, the Tl polyhedra share corners and edges with one another and form a three-dimensional network; no two Ga share an anion; no two Rh share an anion. All the bonds between cations and anions together form a three-dimensional network.

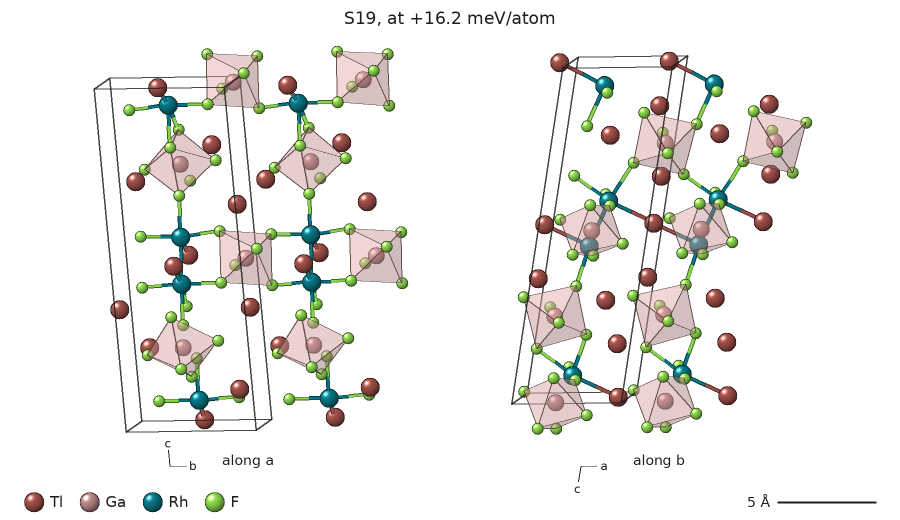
S19, at +16.2 meV/atom, seen along a (left) and along b (right), with its conventional cell outlined. Polyhedra are drawn round Ga, and the bonds of Tl are left out.

S20, with 40 atoms in the cell that was calculated:
P1; a 5.588, b 6.733, c 16.992, α 88.2, β 87.1, γ 78.9
Tl 0.667 0.767 0.513
Tl 0.849 0.458 0.748
Tl 0.245 0.191 0.104
Tl 0.189 0.795 0.002
Tl 0.804 0.047 0.873
Tl 0.225 0.534 0.255
Tl 0.202 0.948 0.374
Tl 0.939 0.112 0.575
Ga 0.723 0.029 0.245
Ga 0.770 0.492 0.990
Ga 0.356 0.940 0.745
Ga 0.278 0.446 0.491
Rh 0.257 0.452 0.816
Rh 0.635 0.546 0.181
Rh 0.803 0.515 0.319
Rh 0.450 0.435 0.677
F 0.049 0.058 0.716
F 0.589 0.855 0.180
F 0.488 0.510 0.059
F 0.076 0.489 0.936
F 0.215 0.761 0.816
F 0.712 0.240 0.168
F 0.604 0.453 0.899
F 0.937 0.542 0.085
F 0.035 0.920 0.212
F 0.321 0.139 0.827
F 0.861 0.219 0.010
F 0.688 0.772 0.975
F 0.843 0.206 0.315
F 0.388 0.745 0.664
F 0.981 0.463 0.441
F 0.127 0.419 0.596
F 0.732 0.827 0.330
F 0.497 0.125 0.678
F 0.444 0.505 0.395
F 0.570 0.426 0.547
F 0.660 0.820 0.776
F 0.409 0.149 0.276
F 0.345 0.168 0.480
F 0.207 0.723 0.509
Tl has 3 to 8 F at 2.49–3.10 Å (uncounted ones from 3.03); Ga has 6 F at 1.83–1.98 Å; Rh has 4 F at 2.04–2.45 Å; Rh–Rh contacts of 2.54–2.56 Å; Tl–Rh contacts of 2.57–2.62 Å.
Volume 15.66 Å³/atom. Energy +16.6 meV/atom.

S21, with 40 atoms in the cell that was calculated:
P1; a 5.583, b 6.699, c 17.000, α 87.2, β 89.2, γ 79.5
Tl 0.024 0.203 0.509
Tl 0.437 0.551 0.738
Tl 0.322 0.797 0.985
Tl 0.641 0.107 0.083
Tl 0.437 0.187 0.882
Tl 0.574 0.489 0.252
Tl 0.574 0.044 0.381
Tl 0.467 0.951 0.621
Ga 0.083 0.974 0.251
Ga 0.953 0.478 0.004
Ga 0.937 0.046 0.750
Ga 0.468 0.525 0.498
Rh 0.832 0.551 0.815
Rh 0.163 0.475 0.185
Rh 0.983 0.482 0.323
Rh 0.019 0.548 0.677
F 0.240 0.930 0.785
F 0.217 0.164 0.185
F 0.259 0.474 0.056
F 0.673 0.491 0.943
F 0.912 0.241 0.829
F 0.099 0.786 0.170
F 0.125 0.528 0.905
F 0.812 0.450 0.105
F 0.771 0.094 0.222
F 0.787 0.861 0.815
F 0.883 0.760 0.010
F 0.036 0.201 0.996
F 0.945 0.791 0.320
F 0.068 0.236 0.680
F 0.762 0.500 0.439
F 0.176 0.531 0.557
F 0.057 0.167 0.334
F 0.959 0.862 0.666
F 0.308 0.462 0.406
F 0.646 0.552 0.593
F 0.628 0.171 0.719
F 0.389 0.854 0.283
F 0.400 0.802 0.479
F 0.543 0.241 0.524
Tl has 3 to 8 F at 2.48–3.06 Å (uncounted ones from 3.00); Ga has 6 F at 1.82–1.98 Å; Rh has 3 or 4 F at 2.04–2.43 Å; Tl–Rh contacts of 2.57–2.59 Å; Rh–Rh contacts of 2.54–2.56 Å.
Volume 15.61 Å³/atom. Energy +16.7 meV/atom.

S22, with 40 atoms in the cell that was calculated:
P1; a 5.510, b 10.539, c 11.417, α 71.7, β 82.5, γ 87.3
Tl 0.492 0.053 0.208
Tl 0.561 0.921 0.820
Tl 0.974 0.656 0.826
Tl 0.631 0.721 0.225
Tl 0.498 0.777 0.582
Tl 0.519 0.265 0.417
Tl 0.913 0.289 0.166
Tl 0.502 0.262 0.765
Ga 0.959 0.506 0.501
Ga 0.002 0.022 0.505
Ga 0.047 0.986 0.007
Ga 0.401 0.483 0.999
Rh 0.183 0.779 0.312
Rh 0.119 0.186 0.694
Rh 0.908 0.323 0.824
Rh 0.086 0.646 0.179
F 0.804 0.673 0.450
F 0.159 0.352 0.544
F 0.214 0.915 0.425
F 0.822 0.123 0.603
F 0.054 0.950 0.182
F 0.058 0.010 0.834
F 0.912 0.866 0.633
F 0.103 0.173 0.376
F 0.671 0.415 0.539
F 0.249 0.612 0.455
F 0.275 0.047 0.585
F 0.734 0.002 0.429
F 0.895 0.159 0.983
F 0.179 0.810 0.024
F 0.719 0.435 0.948
F 0.068 0.525 0.052
F 0.941 0.497 0.674
F 0.004 0.489 0.336
F 0.261 0.414 0.886
F 0.472 0.560 0.122
F 0.740 0.914 0.033
F 0.346 0.065 0.979
F 0.369 0.316 0.120
F 0.445 0.648 0.876
Tl has 3 to 9 F at 2.50–3.24 Å (uncounted ones from 3.09); Ga has 6 F at 1.82–1.94 Å; Rh has 3 or 4 F at 2.02–2.48 Å (uncounted ones from 2.52); Tl–Rh contacts of 2.58–2.66 Å; Rh–Rh contacts of 2.48–2.53 Å.
Volume 15.60 Å³/atom. Energy +16.8 meV/atom.

S23, with 40 atoms in the cell that was calculated:
P1; a 5.542, b 6.639, c 17.634, α 92.1, β 94.0, γ 101.2
Tl 0.526 0.922 0.138
Tl 0.290 0.850 0.340
Tl 0.051 0.213 0.233
Tl 0.315 0.828 0.630
Tl 0.276 0.444 0.498
Tl 0.545 0.905 0.834
Tl 0.202 0.207 0.731
Tl 0.510 0.516 0.998
Ga 0.020 0.030 0.000
Ga 0.637 0.517 0.265
Ga 0.780 0.970 0.508
Ga 0.847 0.531 0.759
Rh 0.938 0.525 0.066
Rh 0.842 0.466 0.442
Rh 0.691 0.462 0.575
Rh 0.082 0.530 0.933
F 0.893 0.213 0.067
F 0.906 0.781 0.446
F 0.829 0.520 0.181
F 0.934 0.486 0.324
F 0.012 0.839 0.080
F 0.773 0.154 0.428
F 0.352 0.545 0.206
F 0.480 0.495 0.358
F 0.457 0.843 0.479
F 0.333 0.154 0.038
F 0.551 0.228 0.248
F 0.721 0.801 0.278
F 0.649 0.150 0.575
F 0.142 0.844 0.936
F 0.999 0.489 0.664
F 0.166 0.530 0.808
F 0.770 0.776 0.586
F 0.015 0.216 0.921
F 0.553 0.523 0.699
F 0.734 0.547 0.860
F 0.698 0.905 0.972
F 0.093 0.092 0.546
F 0.770 0.246 0.761
F 0.925 0.813 0.758
Tl has 3 to 8 F at 2.53–3.21 Å (uncounted ones from 3.12); Ga has 6 F at 1.83–1.97 Å; Rh has 3 or 4 F at 2.04–2.42 Å (uncounted ones from 2.45); Tl–Rh contacts of 2.57–2.58 Å; Rh–Rh contacts of 2.53–2.55 Å.
Volume 15.85 Å³/atom. Energy +16.9 meV/atom.

S24, with 40 atoms in the cell that was calculated:
P1; a 5.588, b 8.565, c 13.017, α 91.3, β 94.1, γ 94.0
Tl 0.209 0.148 0.664
Tl 0.780 0.988 0.839
Tl 0.331 0.761 0.707
Tl 0.260 0.495 0.009
Tl 0.207 0.202 0.309
Tl 0.284 0.786 0.301
Tl 0.811 0.972 0.162
Tl 0.183 0.522 0.499
Ga 0.733 0.500 0.248
Ga 0.698 0.030 0.494
Ga 0.842 0.502 0.753
Ga 0.296 0.986 0.000
Rh 0.839 0.343 0.000
Rh 0.694 0.615 0.993
Rh 0.591 0.396 0.505
Rh 0.797 0.669 0.502
F 0.846 0.329 0.842
F 0.814 0.646 0.146
F 0.896 0.224 0.496
F 0.502 0.833 0.499
F 0.790 0.334 0.155
F 0.079 0.617 0.834
F 0.423 0.151 0.495
F 0.969 0.913 0.495
F 0.419 0.518 0.202
F 0.074 0.424 0.676
F 0.644 0.020 0.352
F 0.712 0.042 0.637
F 0.609 0.367 0.350
F 0.614 0.593 0.835
F 0.509 0.167 0.985
F 0.090 0.808 0.014
F 0.592 0.404 0.664
F 0.728 0.674 0.345
F 0.028 0.111 0.003
F 0.566 0.860 0.997
F 0.828 0.679 0.661
F 0.039 0.482 0.306
F 0.257 0.968 0.856
F 0.351 0.006 0.144
Tl has 3 to 7 F at 2.53–3.28 Å (uncounted ones from 3.06); Ga has 6 F at 1.83–1.96 Å; Rh has 3 or 4 F at 2.04–2.34 Å; Tl–Rh contacts of 2.57–2.60 Å; Rh–Rh contacts of 2.52–2.53 Å.
Volume 15.49 Å³/atom. Energy +17.0 meV/atom.

S25, with 20 atoms in the cell that was calculated:
P1; a 5.518, b 6.568, c 9.217, α 92.9, β 101.2, γ 100.4
Tl 0.505 0.893 0.278
Tl 0.372 0.856 0.676
Tl 0.080 0.196 0.453
Tl 0.421 0.472 0.998
Ga 0.930 0.987 0.004
Ga 0.690 0.508 0.532
Rh 0.877 0.489 0.132
Rh 0.965 0.480 0.873
F 0.823 0.175 0.135
F 0.037 0.795 0.882
F 0.823 0.499 0.358
F 0.016 0.478 0.637
F 0.960 0.806 0.162
F 0.887 0.164 0.850
F 0.372 0.536 0.430
F 0.597 0.495 0.724
F 0.598 0.855 0.947
F 0.257 0.117 0.082
F 0.591 0.216 0.499
F 0.779 0.795 0.558
Tl has 3 to 8 F at 2.55–3.20 Å (uncounted ones from 3.14); Ga has 6 F at 1.84–1.94 Å; Rh has 3 or 4 F at 2.03–2.25 Å; Tl–Rh contacts of 2.56–2.57 Å; Rh–Rh contacts of 2.53 Å.
Volume 16.05 Å³/atom. Energy +17.3 meV/atom.

S26, with 40 atoms in the cell that was calculated:
P1; a 5.573, b 10.583, c 11.389, α 105.8, β 90.3, γ 101.4
Tl 0.504 0.870 0.162
Tl 0.557 0.066 0.825
Tl 0.017 0.322 0.853
Tl 0.543 0.239 0.240
Tl 0.468 0.254 0.604
Tl 0.218 0.807 0.407
Tl 0.600 0.577 0.327
Tl 0.543 0.718 0.763
Ga 0.046 0.486 0.506
Ga 0.833 0.016 0.493
Ga 0.038 0.986 0.004
Ga 0.566 0.491 0.003
Rh 0.104 0.177 0.307
Rh 0.976 0.794 0.699
Rh 0.102 0.654 0.827
Rh 0.982 0.319 0.179
F 0.192 0.337 0.459
F 0.906 0.642 0.543
F 0.727 0.101 0.380
F 0.986 0.929 0.588
F 0.008 0.002 0.171
F 0.062 0.971 0.835
F 0.917 0.178 0.611
F 0.751 0.850 0.373
F 0.046 0.484 0.332
F 0.053 0.489 0.676
F 0.531 0.980 0.560
F 0.151 0.048 0.426
F 0.135 0.816 0.978
F 0.940 0.156 0.025
F 0.296 0.544 0.943
F 0.835 0.438 0.062
F 0.347 0.602 0.533
F 0.734 0.386 0.474
F 0.753 0.565 0.885
F 0.357 0.409 0.109
F 0.363 0.072 0.030
F 0.713 0.900 0.969
F 0.640 0.653 0.124
F 0.491 0.324 0.881
Tl has 3 to 8 F at 2.49–3.14 Å (uncounted ones from 3.00); Ga has 6 F at 1.82–1.98 Å; Rh has 3 or 4 F at 2.02–2.36 Å; Rh–Rh contacts of 2.53–2.54 Å; Tl–Rh contacts of 2.57–2.59 Å.
Volume 15.80 Å³/atom. Energy +17.9 meV/atom.

S873, with 20 atoms in the cell that was calculated:
P21/c; a 5.957, b 6.024, c 10.259, α 90.0, β 124.4, γ 90.0
Tl 4e 0.252 0.503 0.250
Ga 2a 0.000 0.500 0.500
Rh 2d 0.500 0.000 0.500
F 4e 0.792 0.726 0.510
F 4e 0.760 0.214 0.990
F 4e 0.215 0.479 0.722
Tl has 12 F at 2.91–3.15 Å; Ga has 6 F at 1.89 Å; Rh has 6 F at 2.36 Å.
Volume 15.19 Å³/atom. Energy +57.6 meV/atom.
By those neighbours, the Tl polyhedra share corners and faces with one another and form a three-dimensional network; no two Ga share an anion; no two Rh share an anion. All the bonds between cations and anions together form a three-dimensional network.

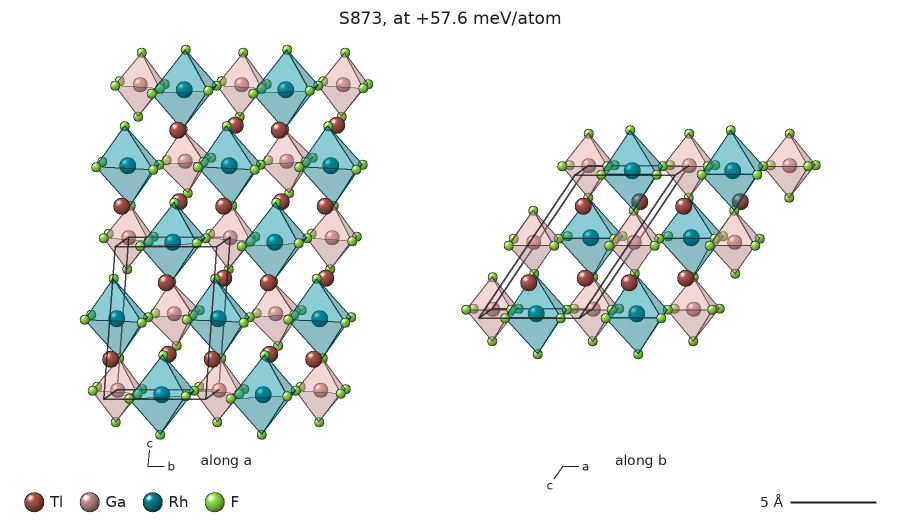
S873, at +57.6 meV/atom, seen along a (left) and along b (right), with its conventional cell outlined. Polyhedra are drawn round Ga and Rh, and the bonds of Tl are left out.

The lowest state's formation energy from the elements is -1.995 eV per atom. It lies at +133.4 meV/atom against the lowest mixture of the competing phases that were tried. At 0 K in this potential, Tl2GaRhF6 is unstable against decomposition into TlGaF4, Tl3RhF6 and Rh. In this potential, at 100, 200, 300, 450, 600, 750 and 900 K Tl2GaRhF6 is unstable, and would split into Rh, Tl3RhF6 and TlGaF4.
